# Permittivity and Born charges: Li18ScAlCrGa2FeP12, polymorph F1

The nominal charges in Li18ScAlCrGa2FeP12 are Li +1, Sc +3, Al +3, Cr +3, Ga +3, Fe +3 and P -3.

The state of this polymorph that was run is F1-1.

## The electrons' response

A steady field polarises the electrons while the nuclei stay where they are. Density-functional perturbation theory gives that response, local fields included, here in HSE06 in our DFT code, starting from a mesh of 5×3×3 k-points. The cell is the one that was relaxed for the vibrations, in r²SCAN+rVV10 with a Hubbard U of 3.83 eV on Cr and 4.67 eV on Fe, and the axes are its Cartesian ones. The gap in this run is 1.28 eV.

It printed the following, with the sites numbered from 0 in the order Li1, Li2, Li3, Li4, Li5, Li6, Li7, Li8, Li9, Li10, Li11, Li12, Li13, Li14, Li15, Li16, Li17, Li18, Al1, P1, P2, P3, P4, P5, P6, P7, P8, P9, P10, P11, P12, Sc1, Cr1, Fe1, Ga1, Ga2.

```
  ε∞ (high-frequency dielectric tensor):
        7.295629    -0.000000    -0.575434
       -0.000000     6.967740    -0.000000
       -0.575435    -0.000000     8.124372
  Born effective charges Z* (e; rows j = field, columns β = displacement):
    site 0:
         0.57141   -0.00000   -0.14780
        -0.00000    1.24666   -0.00000
        -0.14124   -0.00000    0.78291
    site 1:
         0.48714   -0.00000   -0.15290
        -0.00000    1.15670   -0.00000
        -0.13386   -0.00000    0.75842
    site 2:
         1.31659   -0.14852    0.07789
        -0.32394    0.97029    0.23509
         0.14158   -0.09764    0.98503
    site 3:
         1.41887    0.05599    0.24888
         0.23999    0.81186   -0.49936
         0.20088   -0.16248    1.12039
    site 4:
         1.29455   -0.11376    0.17209
        -0.21129    1.01739    0.29000
         0.23607    0.10719    0.98159
    site 5:
         1.23589   -0.10714    0.21436
         0.04514    1.00281   -0.40594
         0.11756   -0.10556    1.05957
    site 6:
         0.30454   -0.00000   -0.05800
        -0.00000    1.41553   -0.00000
        -0.26445   -0.00000    0.83965
    site 7:
         0.49110   -0.00000   -0.42522
        -0.00000    1.38500   -0.00000
        -0.25277   -0.00000    0.63372
    site 8:
         1.27844    0.03040    0.23141
        -0.19028    0.71032    0.48848
         0.23549    0.06957    0.98552
    site 9:
         1.29455    0.11376    0.17209
         0.21129    1.01739   -0.29000
         0.23607   -0.10719    0.98159
    site 10:
         1.30149   -0.03205    0.23766
        -0.12548    1.04728    0.35390
         0.19261    0.13172    0.93313
    site 11:
         1.31659    0.14852    0.07789
         0.32394    0.97029   -0.23509
         0.14158    0.09764    0.98503
    site 12:
         0.49450   -0.00000   -0.42444
        -0.00000    1.47637   -0.00000
        -0.19038   -0.00000    0.71829
    site 13:
         0.23443   -0.00000   -0.06376
        -0.00000    1.38244   -0.00000
        -0.24975   -0.00000    0.81916
    site 14:
         1.23589    0.10714    0.21436
        -0.04514    1.00281    0.40594
         0.11756    0.10556    1.05957
    site 15:
         1.30149    0.03205    0.23766
         0.12548    1.04728   -0.35390
         0.19261   -0.13172    0.93313
    site 16:
         1.41887   -0.05599    0.24888
        -0.23999    0.81186    0.49936
         0.20088    0.16248    1.12039
    site 17:
         1.27844   -0.03040    0.23141
         0.19028    0.71032   -0.48848
         0.23549   -0.06957    0.98552
    site 18:
         2.09077    0.00000   -0.49874
         0.00000    1.87285    0.00000
        -0.64235    0.00000    2.99677
    site 19:
        -2.72530   -0.59284    0.17021
        -0.56051   -2.51626   -0.18668
         0.14940   -0.25558   -2.80751
    site 20:
        -2.56858    0.66315   -0.01959
         0.58294   -2.36446    0.28162
         0.23098    0.15631   -2.69176
    site 21:
        -2.52760   -0.43145    0.20030
        -0.40653   -2.64175   -0.20070
         0.29573   -0.26007   -2.76140
    site 22:
        -2.07251    0.72800   -0.31187
         0.65436   -2.18391    0.57982
         0.04444    0.20417   -2.07123
    site 23:
        -2.07251   -0.72800   -0.31187
        -0.65436   -2.18391   -0.57982
         0.04444   -0.20417   -2.07123
    site 24:
        -2.52760    0.43145    0.20030
         0.40653   -2.64175    0.20070
         0.29573    0.26007   -2.76140
    site 25:
        -2.19913   -0.60664    0.12791
        -0.80241   -2.17833   -0.17040
        -0.22309   -0.45236   -1.99541
    site 26:
        -2.31822    0.37231    0.27061
         0.41245   -2.51656    0.23414
        -0.04378    0.33714   -2.76324
    site 27:
        -2.31822   -0.37231    0.27061
        -0.41245   -2.51656   -0.23414
        -0.04378   -0.33714   -2.76324
    site 28:
        -2.19913    0.60664    0.12791
         0.80241   -2.17833    0.17040
        -0.22309    0.45236   -1.99541
    site 29:
        -2.56858   -0.66315   -0.01959
        -0.58294   -2.36446   -0.28162
         0.23098   -0.15631   -2.69176
    site 30:
        -2.72530    0.59284    0.17021
         0.56051   -2.51626    0.18668
         0.14940    0.25558   -2.80751
    site 31:
         1.76723   -0.00000   -0.60415
         0.00000    1.44853    0.00000
        -0.50285    0.00000    2.54812
    site 32:
         1.20090    0.00000    0.90253
         0.00000    1.47094   -0.00000
         0.90433   -0.00000   -0.18147
    site 33:
         1.17721   -0.00000   -0.89607
        -0.00000    0.73916    0.00000
        -0.82541    0.00000    2.58071
    site 34:
         1.99146    0.00000   -0.29482
         0.00000    1.98304    0.00000
        -0.36017    0.00000    2.69807
    site 35:
         2.32030    0.00000   -0.57636
         0.00000    2.10546    0.00000
        -0.49685    0.00000    2.85627
  Z* charge neutrality: 2.314e-4 e pre-enforcement
```

The principal values of the electronic permittivity ε∞ are 6.968, 7.001 and 8.419, with a mean of 7.463. Their square roots, 2.640, 2.646 and 2.902, are the refractive indices well below the gap and above the vibrations.

The log of the vibrations tells of the spins and the U.

With spin, this code has no perturbation theory for an electric field in r²SCAN, so that is in the hybrid HSE06, without a U, on the same structure and in the same spin order.

## Born charges

A Born charge Z*(αβ) is the dipole along α that appears for each Å that the atom moves along β, which is also the force along β in a field along α. The charges have to sum to zero over the cell. Our DFT code's raw ones missed that by 0.00023 e, which it took off itself. The printed tensors come to the following in e, for one atom of each site:

| Site | Atoms | Mean | Principal values of the symmetric part |
| --- | --- | --- | --- |
| Li1 | 1 | 0.867 | 0.50 0.86 1.25 |
| Li2 | 1 | 0.801 | 0.43 0.82 1.16 |
| Li3 | 2 | 1.091 | 0.79 1.04 1.45 |
| Li4 | 2 | 1.117 | 0.53 1.28 1.54 |
| Li5 | 2 | 1.098 | 0.69 1.20 1.41 |
| Li6 | 2 | 1.099 | 0.76 1.13 1.41 |
| Li7 | 1 | 0.853 | 0.26 0.88 1.42 |
| Li8 | 1 | 0.837 | 0.22 0.91 1.38 |
| Li9 | 2 | 0.991 | 0.49 1.07 1.42 |
| Li11 | 2 | 1.094 | 0.67 1.21 1.40 |
| Li13 | 1 | 0.896 | 0.28 0.93 1.48 |
| Li14 | 1 | 0.812 | 0.20 0.86 1.38 |
| Al1 | 1 | 2.320 | 1.82 1.87 3.27 |
| P1 | 2 | -2.683 | -3.21 -2.89 -1.95 |
| P2 | 2 | -2.542 | -3.11 -2.74 -1.77 |
| P3 | 2 | -2.644 | -3.01 -2.91 -2.01 |
| P4 | 2 | -2.109 | -2.98 -1.96 -1.39 |
| P7 | 2 | -2.124 | -2.96 -1.99 -1.42 |
| P8 | 2 | -2.533 | -2.98 -2.69 -1.93 |
| Sc1 | 1 | 1.921 | 1.45 1.48 2.84 |
| Cr1 | 1 | 0.830 | -0.63 1.47 1.65 |
| Fe1 | 1 | 1.499 | 0.74 0.77 2.99 |
| Ga1 | 1 | 2.224 | 1.86 1.98 2.83 |
| Ga2 | 1 | 2.427 | 1.99 2.11 3.19 |

The mean Born charges are +1.00 on Li (nominally +1), +2.32 on Al (nominally +3), -2.44 on P (nominally -3), +1.92 on Sc (nominally +3), +0.83 on Cr (nominally +3), +1.50 on Fe (nominally +3) and +2.33 on Ga (nominally +3). A Born charge differs from the ion's own charge because electrons shift along the bonds as their lengths change. The nominal charges are only those assumed for the formula, and needn't be the ions' own.

## The lattice's part

In a slow field the ions move too, along the modes that were calculated for the vibrations at Γ. A mode with the mass-weighted eigenvector e has the dipole p(α) = Σ Z*(αβ) e(β)/√m, summed over the atoms, and adds 4π(e²/4πε₀) p(α) p(β)/(V ω²) to the permittivity, where e²/4πε₀ = 14.400 eV Å.

For the mode that adds most, at 337 cm⁻¹ (B), |p|² is 2.29908 e²/amu, ω² is 0.41770 eV/Å²/amu and V is 604.81 Å³. So it adds 4π × 14.400 × 2.29908/(604.81 × 0.41770) = 1.647 to the trace, or 0.549 to the mean. All the real modes that carry a dipole follow.

| cm⁻¹ | Symmetry | Dipole p (e/√amu) | Δε xx | yy | zz | yz | xz | xy | Mean |
| --- | --- | --- | --- | --- | --- | --- | --- | --- | --- |
| 95.0 | B | 0.0379 0.0000 -0.0115 | 0.013 | 0.000 | 0.001 | 0.000 | -0.004 | 0.000 | 0.005 |
| 95.7 | B | -0.0437 0.0000 0.0697 | 0.017 | 0.000 | 0.043 | 0.000 | -0.027 | 0.000 | 0.020 |
| 104.3 | B | -0.0492 0.0000 -0.0002 | 0.018 | 0.000 | 0.000 | 0.000 | 0.000 | 0.000 | 0.006 |
| 105.8 | B | 0.0081 0.0000 0.0261 | 0.000 | 0.000 | 0.005 | 0.000 | 0.002 | 0.000 | 0.002 |
| 107.1 | A | 0.0000 0.0626 0.0000 | 0.000 | 0.028 | 0.000 | 0.000 | 0.000 | 0.000 | 0.009 |
| 108.6 | A | 0.0000 -0.0687 0.0000 | 0.000 | 0.033 | 0.000 | 0.000 | 0.000 | 0.000 | 0.011 |
| 130.3 | B | 0.0762 0.0000 0.0362 | 0.028 | 0.000 | 0.006 | 0.000 | 0.013 | 0.000 | 0.011 |
| 136.3 | A | 0.0000 0.0441 0.0000 | 0.000 | 0.009 | 0.000 | 0.000 | 0.000 | 0.000 | 0.003 |
| 138.0 | B | -0.0313 0.0000 0.0385 | 0.004 | 0.000 | 0.006 | 0.000 | -0.005 | 0.000 | 0.004 |
| 139.7 | A | 0.0000 -0.0323 0.0000 | 0.000 | 0.004 | 0.000 | 0.000 | 0.000 | 0.000 | 0.001 |
| 140.6 | B | -0.0041 0.0000 0.0336 | 0.000 | 0.000 | 0.005 | 0.000 | -0.001 | 0.000 | 0.002 |
| 144.6 | B | 0.0227 0.0000 0.0150 | 0.002 | 0.000 | 0.001 | 0.000 | 0.001 | 0.000 | 0.001 |
| 152.8 | A | 0.0000 -0.0602 0.0000 | 0.000 | 0.013 | 0.000 | 0.000 | 0.000 | 0.000 | 0.004 |
| 154.6 | B | 0.0853 0.0000 0.0262 | 0.025 | 0.000 | 0.002 | 0.000 | 0.008 | 0.000 | 0.009 |
| 173.9 | B | -0.1075 0.0000 0.2499 | 0.031 | 0.000 | 0.168 | 0.000 | -0.072 | 0.000 | 0.066 |
| 179.9 | A | 0.0000 -0.0437 0.0000 | 0.000 | 0.005 | 0.000 | 0.000 | 0.000 | 0.000 | 0.002 |
| 181.2 | B | -0.0065 0.0000 -0.0472 | 0.000 | 0.000 | 0.006 | 0.000 | 0.001 | 0.000 | 0.002 |
| 183.4 | B | 0.0814 0.0000 -0.0103 | 0.016 | 0.000 | 0.000 | 0.000 | -0.002 | 0.000 | 0.005 |
| 186.0 | A | 0.0000 0.2059 0.0000 | 0.000 | 0.100 | 0.000 | 0.000 | 0.000 | 0.000 | 0.033 |
| 193.1 | B | -0.0739 0.0000 -0.1156 | 0.012 | 0.000 | 0.029 | 0.000 | 0.019 | 0.000 | 0.014 |
| 197.9 | B | -0.1413 0.0000 -0.0133 | 0.041 | 0.000 | 0.000 | 0.000 | 0.004 | 0.000 | 0.014 |
| 198.2 | A | 0.0000 0.0254 0.0000 | 0.000 | 0.001 | 0.000 | 0.000 | 0.000 | 0.000 | 0.000 |
| 204.4 | A | 0.0000 -0.0594 0.0000 | 0.000 | 0.007 | 0.000 | 0.000 | 0.000 | 0.000 | 0.002 |
| 206.0 | A | 0.0000 0.1499 0.0000 | 0.000 | 0.043 | 0.000 | 0.000 | 0.000 | 0.000 | 0.014 |
| 206.5 | B | 0.0967 0.0000 -0.2537 | 0.018 | 0.000 | 0.123 | 0.000 | -0.047 | 0.000 | 0.047 |
| 207.0 | B | -0.1350 0.0000 0.0881 | 0.035 | 0.000 | 0.015 | 0.000 | -0.023 | 0.000 | 0.016 |
| 207.9 | A | 0.0000 0.0316 0.0000 | 0.000 | 0.002 | 0.000 | 0.000 | 0.000 | 0.000 | 0.001 |
| 213.0 | B | 0.0077 0.0000 -0.1986 | 0.000 | 0.000 | 0.071 | 0.000 | -0.003 | 0.000 | 0.024 |
| 214.6 | B | -0.1591 0.0000 -0.1024 | 0.045 | 0.000 | 0.019 | 0.000 | 0.029 | 0.000 | 0.021 |
| 218.1 | A | 0.0000 -0.0005 0.0000 | 0.000 | 0.000 | 0.000 | 0.000 | 0.000 | 0.000 | 0.000 |
| 221.8 | A | 0.0000 -0.3604 0.0000 | 0.000 | 0.215 | 0.000 | 0.000 | 0.000 | 0.000 | 0.072 |
| 224.3 | A | 0.0000 0.0975 0.0000 | 0.000 | 0.015 | 0.000 | 0.000 | 0.000 | 0.000 | 0.005 |
| 224.5 | B | 0.1476 0.0000 -0.3274 | 0.035 | 0.000 | 0.173 | 0.000 | -0.078 | 0.000 | 0.069 |
| 227.3 | B | -0.0439 0.0000 -0.1149 | 0.003 | 0.000 | 0.021 | 0.000 | 0.008 | 0.000 | 0.008 |
| 229.7 | B | -0.1842 0.0000 0.0617 | 0.052 | 0.000 | 0.006 | 0.000 | -0.018 | 0.000 | 0.019 |
| 236.1 | B | 0.0320 0.0000 0.2135 | 0.001 | 0.000 | 0.067 | 0.000 | 0.010 | 0.000 | 0.023 |
| 242.8 | B | 0.0206 0.0000 -0.2357 | 0.001 | 0.000 | 0.077 | 0.000 | -0.007 | 0.000 | 0.026 |
| 243.0 | A | 0.0000 0.0419 0.0000 | 0.000 | 0.002 | 0.000 | 0.000 | 0.000 | 0.000 | 0.001 |
| 247.1 | B | -0.2027 0.0000 -0.1817 | 0.055 | 0.000 | 0.044 | 0.000 | 0.049 | 0.000 | 0.033 |
| 247.9 | A | 0.0000 -0.1764 0.0000 | 0.000 | 0.041 | 0.000 | 0.000 | 0.000 | 0.000 | 0.014 |
| 253.4 | A | 0.0000 0.0771 0.0000 | 0.000 | 0.008 | 0.000 | 0.000 | 0.000 | 0.000 | 0.003 |
| 254.3 | B | 0.1752 0.0000 -0.3644 | 0.039 | 0.000 | 0.167 | 0.000 | -0.080 | 0.000 | 0.069 |
| 257.2 | A | 0.0000 0.1702 0.0000 | 0.000 | 0.036 | 0.000 | 0.000 | 0.000 | 0.000 | 0.012 |
| 264.7 | B | -0.1123 0.0000 -0.0691 | 0.015 | 0.000 | 0.006 | 0.000 | 0.009 | 0.000 | 0.007 |
| 265.0 | A | 0.0000 -0.4376 0.0000 | 0.000 | 0.222 | 0.000 | 0.000 | 0.000 | 0.000 | 0.074 |
| 270.9 | B | -0.0039 0.0000 -0.0120 | 0.000 | 0.000 | 0.000 | 0.000 | 0.000 | 0.000 | 0.000 |
| 276.0 | A | 0.0000 0.0023 0.0000 | 0.000 | 0.000 | 0.000 | 0.000 | 0.000 | 0.000 | 0.000 |
| 276.4 | B | -0.2511 0.0000 0.0196 | 0.067 | 0.000 | 0.000 | 0.000 | -0.005 | 0.000 | 0.023 |
| 279.3 | A | 0.0000 -0.0248 0.0000 | 0.000 | 0.001 | 0.000 | 0.000 | 0.000 | 0.000 | 0.000 |
| 284.7 | B | 0.4238 0.0000 0.1403 | 0.180 | 0.000 | 0.020 | 0.000 | 0.060 | 0.000 | 0.067 |
| 285.7 | B | 0.0274 0.0000 -0.1415 | 0.001 | 0.000 | 0.020 | 0.000 | -0.004 | 0.000 | 0.007 |
| 287.6 | A | 0.0000 -0.1176 0.0000 | 0.000 | 0.014 | 0.000 | 0.000 | 0.000 | 0.000 | 0.005 |
| 291.1 | B | 0.2765 0.0000 0.1352 | 0.073 | 0.000 | 0.018 | 0.000 | 0.036 | 0.000 | 0.030 |
| 293.9 | A | 0.0000 0.2633 0.0000 | 0.000 | 0.065 | 0.000 | 0.000 | 0.000 | 0.000 | 0.022 |
| 295.6 | B | 0.4757 0.0000 -0.2084 | 0.211 | 0.000 | 0.040 | 0.000 | -0.092 | 0.000 | 0.084 |
| 299.6 | B | 0.0929 0.0000 -0.0224 | 0.008 | 0.000 | 0.000 | 0.000 | -0.002 | 0.000 | 0.003 |
| 299.6 | A | 0.0000 -0.1567 0.0000 | 0.000 | 0.022 | 0.000 | 0.000 | 0.000 | 0.000 | 0.007 |
| 305.7 | B | -0.5469 0.0000 0.5092 | 0.260 | 0.000 | 0.226 | 0.000 | -0.242 | 0.000 | 0.162 |
| 309.7 | B | -0.1665 0.0000 0.3165 | 0.024 | 0.000 | 0.085 | 0.000 | -0.045 | 0.000 | 0.036 |
| 310.3 | A | 0.0000 0.4987 0.0000 | 0.000 | 0.210 | 0.000 | 0.000 | 0.000 | 0.000 | 0.070 |
| 314.5 | B | -0.2532 0.0000 1.1145 | 0.053 | 0.000 | 1.022 | 0.000 | -0.232 | 0.000 | 0.358 |
| 317.5 | A | 0.0000 -1.1393 0.0000 | 0.000 | 1.047 | 0.000 | 0.000 | 0.000 | 0.000 | 0.349 |
| 321.3 | A | 0.0000 0.6643 0.0000 | 0.000 | 0.348 | 0.000 | 0.000 | 0.000 | 0.000 | 0.116 |
| 323.4 | A | 0.0000 0.1684 0.0000 | 0.000 | 0.022 | 0.000 | 0.000 | 0.000 | 0.000 | 0.007 |
| 325.9 | B | -0.6367 0.0000 0.5716 | 0.311 | 0.000 | 0.250 | 0.000 | -0.279 | 0.000 | 0.187 |
| 327.7 | A | 0.0000 0.2801 0.0000 | 0.000 | 0.059 | 0.000 | 0.000 | 0.000 | 0.000 | 0.020 |
| 328.0 | B | 0.4856 0.0000 -0.3123 | 0.178 | 0.000 | 0.074 | 0.000 | -0.115 | 0.000 | 0.084 |
| 333.1 | B | -0.4846 0.0000 -1.1983 | 0.172 | 0.000 | 1.053 | 0.000 | 0.426 | 0.000 | 0.408 |
| 335.0 | A | 0.0000 0.3190 0.0000 | 0.000 | 0.074 | 0.000 | 0.000 | 0.000 | 0.000 | 0.025 |
| 337.0 | B | 1.4833 0.0000 0.3147 | 1.576 | 0.000 | 0.071 | 0.000 | 0.334 | 0.000 | 0.549 |
| 337.9 | A | 0.0000 -0.1665 0.0000 | 0.000 | 0.020 | 0.000 | 0.000 | 0.000 | 0.000 | 0.007 |
| 339.9 | B | 0.5231 0.0000 0.4242 | 0.193 | 0.000 | 0.127 | 0.000 | 0.156 | 0.000 | 0.106 |
| 346.7 | A | 0.0000 -0.4837 0.0000 | 0.000 | 0.158 | 0.000 | 0.000 | 0.000 | 0.000 | 0.053 |
| 347.3 | A | 0.0000 0.9491 0.0000 | 0.000 | 0.608 | 0.000 | 0.000 | 0.000 | 0.000 | 0.203 |
| 349.0 | B | 0.3613 0.0000 -0.0189 | 0.087 | 0.000 | 0.000 | 0.000 | -0.005 | 0.000 | 0.029 |
| 351.0 | A | 0.0000 0.7892 0.0000 | 0.000 | 0.411 | 0.000 | 0.000 | 0.000 | 0.000 | 0.137 |
| 357.6 | A | 0.0000 0.0316 0.0000 | 0.000 | 0.001 | 0.000 | 0.000 | 0.000 | 0.000 | 0.000 |
| 357.7 | B | -0.5731 0.0000 -0.5113 | 0.209 | 0.000 | 0.166 | 0.000 | 0.186 | 0.000 | 0.125 |
| 359.2 | A | 0.0000 -0.4283 0.0000 | 0.000 | 0.116 | 0.000 | 0.000 | 0.000 | 0.000 | 0.039 |
| 362.0 | B | 0.4194 0.0000 -0.2389 | 0.109 | 0.000 | 0.035 | 0.000 | -0.062 | 0.000 | 0.048 |
| 364.4 | A | 0.0000 0.1147 0.0000 | 0.000 | 0.008 | 0.000 | 0.000 | 0.000 | 0.000 | 0.003 |
| 364.8 | B | 0.4810 0.0000 0.5600 | 0.141 | 0.000 | 0.192 | 0.000 | 0.165 | 0.000 | 0.111 |
| 370.3 | A | 0.0000 -0.0352 0.0000 | 0.000 | 0.001 | 0.000 | 0.000 | 0.000 | 0.000 | 0.000 |
| 372.5 | B | -0.3302 0.0000 0.3707 | 0.064 | 0.000 | 0.081 | 0.000 | -0.072 | 0.000 | 0.048 |
| 374.2 | B | -0.0364 0.0000 -0.3390 | 0.001 | 0.000 | 0.067 | 0.000 | 0.007 | 0.000 | 0.023 |
| 377.4 | B | 0.2184 0.0000 0.1504 | 0.027 | 0.000 | 0.013 | 0.000 | 0.019 | 0.000 | 0.013 |
| 378.1 | A | 0.0000 0.8524 0.0000 | 0.000 | 0.414 | 0.000 | 0.000 | 0.000 | 0.000 | 0.138 |
| 379.6 | A | 0.0000 -0.4674 0.0000 | 0.000 | 0.123 | 0.000 | 0.000 | 0.000 | 0.000 | 0.041 |
| 380.6 | B | 0.2092 0.0000 -0.0045 | 0.025 | 0.000 | 0.000 | 0.000 | -0.001 | 0.000 | 0.008 |
| 385.0 | A | 0.0000 0.3754 0.0000 | 0.000 | 0.077 | 0.000 | 0.000 | 0.000 | 0.000 | 0.026 |
| 389.6 | B | 0.4164 0.0000 -0.3321 | 0.093 | 0.000 | 0.059 | 0.000 | -0.074 | 0.000 | 0.051 |
| 391.8 | A | 0.0000 0.3215 0.0000 | 0.000 | 0.055 | 0.000 | 0.000 | 0.000 | 0.000 | 0.018 |
| 392.9 | B | -0.1546 0.0000 -0.0085 | 0.013 | 0.000 | 0.000 | 0.000 | 0.001 | 0.000 | 0.004 |
| 397.8 | A | 0.0000 -0.0515 0.0000 | 0.000 | 0.001 | 0.000 | 0.000 | 0.000 | 0.000 | 0.000 |
| 398.3 | B | 0.3663 0.0000 -0.1979 | 0.069 | 0.000 | 0.020 | 0.000 | -0.037 | 0.000 | 0.030 |
| 401.8 | B | -0.0099 0.0000 0.2716 | 0.000 | 0.000 | 0.037 | 0.000 | -0.001 | 0.000 | 0.012 |
| 405.8 | B | -0.0795 0.0000 0.1082 | 0.003 | 0.000 | 0.006 | 0.000 | -0.004 | 0.000 | 0.003 |
| 408.9 | B | 0.2844 0.0000 0.1535 | 0.039 | 0.000 | 0.011 | 0.000 | 0.021 | 0.000 | 0.017 |
| 410.8 | B | 0.1634 0.0000 -0.0889 | 0.013 | 0.000 | 0.004 | 0.000 | -0.007 | 0.000 | 0.006 |
| 412.8 | A | 0.0000 -0.3268 0.0000 | 0.000 | 0.051 | 0.000 | 0.000 | 0.000 | 0.000 | 0.017 |
| 423.0 | B | 0.0772 0.0000 -0.4283 | 0.003 | 0.000 | 0.083 | 0.000 | -0.015 | 0.000 | 0.029 |
| 424.7 | A | 0.0000 -0.3211 0.0000 | 0.000 | 0.047 | 0.000 | 0.000 | 0.000 | 0.000 | 0.016 |
| 435.8 | A | 0.0000 -0.0827 0.0000 | 0.000 | 0.003 | 0.000 | 0.000 | 0.000 | 0.000 | 0.001 |
| 441.3 | B | -0.2817 0.0000 -0.1029 | 0.033 | 0.000 | 0.004 | 0.000 | 0.012 | 0.000 | 0.013 |
| 446.4 | A | 0.0000 0.0050 0.0000 | 0.000 | 0.000 | 0.000 | 0.000 | 0.000 | 0.000 | 0.000 |

With ε∞, the static permittivity is:

```
12.037   0.000  -0.661
 0.000  11.706   0.000
-0.661   0.000  12.969
```

Its principal values are 11.69, 11.71 and 13.31, with a mean of 12.24, of which the lattice gives 39%. It is the value at fixed cell shape, harmonic and at 0 K.

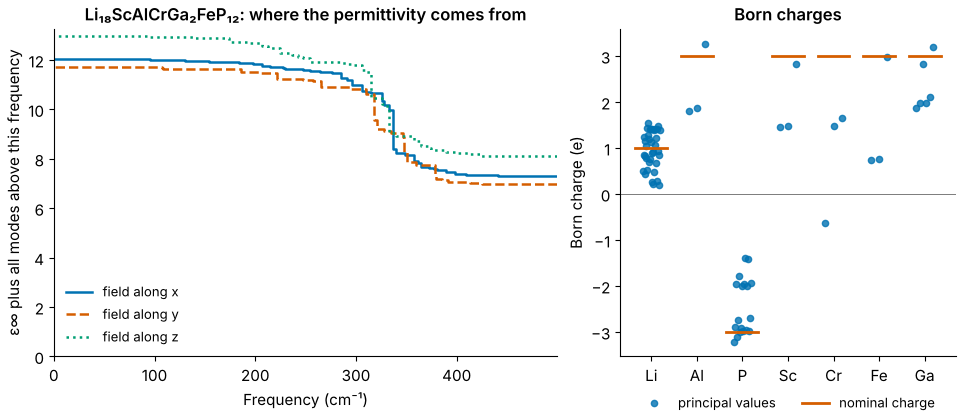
Left: the diagonal entries of the permittivity of polymorph F1 of Li18ScAlCrGa2FeP12, as ε∞ plus what each real polar mode adds, summed from the highest mode down, so that they reach the static values at zero frequency. Right: the three principal values of the Born charge of each site, by element.

## Longitudinal modes

A long longitudinal wave of polarisation carries its own field, which stiffens it. For a wave along the unit vector q, the dynamical matrix gains 4π(e²/4πε₀) (q·p)(q·p)′/(V q·ε∞·q) between any two polar modes. The table has the polar modes' frequencies in cm⁻¹, in order, without that field and for waves along each axis. A row needn't be one mode throughout, since the field mixes them.

| No field | q along x | q along y | q along z |
| --- | --- | --- | --- |
| 95.0 | 95.0 | 95.0 | 95.0 |
| 95.7 | 95.8 | 95.7 | 95.8 |
| 104.3 | 104.3 | 104.3 | 104.3 |
| 105.8 | 105.8 | 105.8 | 105.8 |
| 107.1 | 107.1 | 107.3 | 107.1 |
| 108.6 | 108.6 | 108.7 | 108.6 |
| 130.3 | 130.5 | 130.3 | 130.4 |
| 136.3 | 136.3 | 136.3 | 136.3 |
| 138.0 | 138.0 | 138.0 | 138.1 |
| 139.7 | 139.7 | 139.7 | 139.7 |
| 140.6 | 140.6 | 140.6 | 140.6 |
| 144.6 | 144.6 | 144.6 | 144.6 |
| 152.8 | 152.8 | 152.8 | 152.8 |
| 154.6 | 154.7 | 154.6 | 154.6 |
| 173.9 | 174.1 | 173.9 | 174.8 |
| 179.9 | 179.9 | 179.9 | 179.9 |
| 181.2 | 181.2 | 181.2 | 181.2 |
| 183.4 | 183.5 | 183.4 | 183.4 |
| 186.0 | 186.0 | 186.7 | 186.0 |
| 193.1 | 193.2 | 193.1 | 193.3 |
| 197.9 | 198.1 | 197.9 | 197.9 |
| 198.2 | 198.2 | 198.2 | 198.2 |
| 204.4 | 204.4 | 204.4 | 204.4 |
| 206.0 | 206.0 | 206.3 | 206.0 |
| 206.5 | 206.6 | 206.5 | 206.9 |
| 207.0 | 207.3 | 207.0 | 207.4 |
| 207.9 | 207.9 | 207.9 | 207.9 |
| 213.0 | 213.0 | 213.0 | 213.4 |
| 214.6 | 215.0 | 214.6 | 214.8 |
| 218.1 | 218.1 | 218.1 | 218.1 |
| 221.8 | 221.8 | 223.3 | 221.8 |
| 224.3 | 224.3 | 224.5 | 224.3 |
| 224.5 | 224.8 | 224.6 | 225.6 |
| 227.3 | 227.3 | 227.3 | 227.5 |
| 229.7 | 230.1 | 229.7 | 229.7 |
| 236.1 | 236.1 | 236.1 | 236.6 |
| 242.8 | 242.8 | 242.8 | 243.0 |
| 243.0 | 243.0 | 243.0 | 243.4 |
| 247.1 | 247.5 | 247.1 | 247.5 |
| 247.9 | 247.9 | 248.2 | 247.9 |
| 253.4 | 253.4 | 253.5 | 253.4 |
| 254.3 | 254.6 | 254.3 | 255.7 |
| 257.2 | 257.2 | 257.4 | 257.2 |
| 264.7 | 264.8 | 264.7 | 264.7 |
| 265.0 | 265.0 | 266.8 | 265.0 |
| 270.9 | 270.9 | 270.9 | 270.9 |
| 276.0 | 276.0 | 276.0 | 276.0 |
| 276.4 | 276.8 | 276.4 | 276.4 |
| 279.3 | 279.3 | 279.3 | 279.3 |
| 284.7 | 285.6 | 284.7 | 284.8 |
| 285.7 | 285.8 | 285.7 | 285.8 |
| 287.6 | 287.6 | 287.7 | 287.6 |
| 291.1 | 291.5 | 291.1 | 291.2 |
| 293.9 | 293.9 | 294.3 | 293.9 |
| 295.6 | 296.9 | 295.6 | 295.8 |
| 299.6 | 299.6 | 299.6 | 299.6 |
| 299.6 | 299.7 | 299.8 | 299.6 |
| 305.7 | 307.4 | 305.7 | 306.5 |
| 309.7 | 309.9 | 309.7 | 310.0 |
| 310.3 | 310.3 | 311.0 | 310.3 |
| 314.5 | 314.8 | 314.5 | 317.5 |
| 317.5 | 317.5 | 320.1 | 319.9 |
| 321.3 | 321.3 | 323.3 | 321.3 |
| 323.4 | 323.4 | 325.9 | 323.4 |
| 325.9 | 326.7 | 326.7 | 326.9 |
| 327.7 | 327.7 | 328.0 | 327.7 |
| 328.0 | 328.8 | 330.4 | 328.5 |
| 333.1 | 333.5 | 333.1 | 335.0 |
| 335.0 | 335.0 | 335.9 | 336.8 |
| 337.0 | 337.9 | 337.0 | 337.9 |
| 337.9 | 339.6 | 338.1 | 339.3 |
| 339.9 | 346.7 | 339.9 | 346.7 |
| 346.7 | 347.3 | 346.8 | 347.3 |
| 347.3 | 348.2 | 349.0 | 349.0 |
| 349.0 | 351.0 | 349.6 | 351.0 |
| 351.0 | 354.4 | 357.6 | 352.1 |
| 357.6 | 357.6 | 357.7 | 357.6 |
| 357.7 | 359.2 | 358.0 | 359.2 |
| 359.2 | 360.6 | 362.0 | 360.5 |
| 362.0 | 363.7 | 364.2 | 362.7 |
| 364.4 | 364.4 | 364.8 | 364.4 |
| 364.8 | 370.3 | 368.2 | 370.3 |
| 370.3 | 371.4 | 370.4 | 370.3 |
| 372.5 | 374.2 | 372.5 | 373.5 |
| 374.2 | 376.8 | 374.2 | 377.2 |
| 377.4 | 378.1 | 377.4 | 378.1 |
| 378.1 | 379.6 | 379.3 | 379.6 |
| 379.6 | 380.0 | 380.6 | 380.6 |
| 380.6 | 385.0 | 384.2 | 385.0 |
| 385.0 | 386.2 | 389.6 | 386.1 |
| 389.6 | 391.8 | 390.9 | 391.8 |
| 391.8 | 392.6 | 392.9 | 392.9 |
| 392.9 | 396.1 | 397.7 | 395.6 |
| 397.8 | 397.8 | 398.3 | 397.8 |
| 398.3 | 401.8 | 401.8 | 399.7 |
| 401.8 | 405.5 | 405.8 | 405.2 |
| 405.8 | 406.9 | 408.9 | 407.4 |
| 408.9 | 410.5 | 409.7 | 410.3 |
| 410.8 | 412.8 | 410.8 | 412.7 |
| 412.8 | 422.6 | 421.3 | 412.8 |
| 423.0 | 424.7 | 423.0 | 424.7 |
| 424.7 | 429.6 | 435.3 | 432.3 |
| 435.8 | 435.8 | 441.3 | 435.8 |
| 441.3 | 446.4 | 445.5 | 441.9 |
| 446.4 | 447.4 | 446.4 | 446.4 |

The Lyddane–Sachs–Teller relation checks the bookkeeping: the product of the squared frequencies with the field, over that without it, has to equal ε(0)/ε∞ along q. Along x the product is 1.650, and 12.037/7.296 = 1.650. Along y the product is 1.680, and 11.706/6.968 = 1.680. Along z the product is 1.596, and 12.969/8.124 = 1.596.

Over all directions the highest polar vibration reaches 450 cm⁻¹, against 446 without the field.

## Error bars

The response was calculated again on the same structure on a mesh of 4×2×2, to see how much rests on the k-points. That run printed:

```
  ε∞ (high-frequency dielectric tensor):
        7.147046    -0.000000    -0.562669
       -0.000000     6.825596    -0.000000
       -0.562667    -0.000000     8.018201
  Born effective charges Z* (e; rows j = field, columns β = displacement):
    site 0:
         0.57116   -0.00000   -0.14758
        -0.00000    1.24799   -0.00000
        -0.14111   -0.00000    0.78388
    site 1:
         0.48843   -0.00000   -0.15380
        -0.00000    1.15807   -0.00000
        -0.13456   -0.00000    0.75876
    site 2:
         1.31522   -0.14792    0.07864
        -0.32267    0.97051    0.23417
         0.14214   -0.09736    0.98576
    site 3:
         1.41946    0.05647    0.24836
         0.24103    0.81381   -0.50081
         0.20058   -0.16300    1.12034
    site 4:
         1.29536   -0.11369    0.17156
        -0.21248    1.01728    0.28893
         0.23656    0.10660    0.98228
    site 5:
         1.23638   -0.10689    0.21390
         0.04527    1.00216   -0.40429
         0.11792   -0.10515    1.05862
    site 6:
         0.30650   -0.00000   -0.05878
        -0.00000    1.41526   -0.00000
        -0.26505   -0.00000    0.83966
    site 7:
         0.49012   -0.00000   -0.42427
        -0.00000    1.38375   -0.00000
        -0.25382   -0.00000    0.63402
    site 8:
         1.27873    0.03051    0.23174
        -0.19099    0.71094    0.48880
         0.23560    0.06973    0.98557
    site 9:
         1.29536    0.11369    0.17156
         0.21248    1.01728   -0.28893
         0.23656   -0.10660    0.98228
    site 10:
         1.30189   -0.03145    0.23746
        -0.12417    1.04789    0.35343
         0.19291    0.13138    0.93396
    site 11:
         1.31522    0.14792    0.07864
         0.32267    0.97051   -0.23417
         0.14214    0.09736    0.98576
    site 12:
         0.49601   -0.00000   -0.42447
        -0.00000    1.47597   -0.00000
        -0.19279   -0.00000    0.71800
    site 13:
         0.23510   -0.00000   -0.06403
        -0.00000    1.38087   -0.00000
        -0.25088   -0.00000    0.81701
    site 14:
         1.23638    0.10689    0.21390
        -0.04527    1.00216    0.40429
         0.11792    0.10515    1.05862
    site 15:
         1.30189    0.03145    0.23746
         0.12417    1.04789   -0.35343
         0.19291   -0.13138    0.93396
    site 16:
         1.41946   -0.05647    0.24836
        -0.24103    0.81381    0.50081
         0.20058    0.16300    1.12034
    site 17:
         1.27873   -0.03051    0.23174
         0.19099    0.71094   -0.48880
         0.23560   -0.06973    0.98557
    site 18:
         2.08971    0.00000   -0.50015
         0.00000    1.87680    0.00000
        -0.64237    0.00000    2.99773
    site 19:
        -2.72322   -0.59553    0.17079
        -0.56158   -2.52019   -0.18931
         0.14793   -0.25582   -2.80767
    site 20:
        -2.56988    0.66398   -0.01833
         0.58402   -2.36613    0.28169
         0.23011    0.15733   -2.69232
    site 21:
        -2.52764   -0.43261    0.19721
        -0.40750   -2.64396   -0.20023
         0.29554   -0.26057   -2.76328
    site 22:
        -2.07896    0.73002   -0.30890
         0.65516   -2.18527    0.57719
         0.04710    0.20544   -2.07443
    site 23:
        -2.07896   -0.73002   -0.30890
        -0.65516   -2.18527   -0.57719
         0.04710   -0.20544   -2.07443
    site 24:
        -2.52764    0.43261    0.19721
         0.40750   -2.64396    0.20023
         0.29554    0.26057   -2.76328
    site 25:
        -2.20365   -0.60930    0.12577
        -0.80608   -2.17971   -0.17163
        -0.22066   -0.45376   -1.99920
    site 26:
        -2.32135    0.37442    0.26980
         0.41329   -2.51855    0.23497
        -0.04104    0.33617   -2.76089
    site 27:
        -2.32135   -0.37442    0.26980
        -0.41329   -2.51855   -0.23497
        -0.04104   -0.33617   -2.76089
    site 28:
        -2.20365    0.60930    0.12577
         0.80608   -2.17971    0.17163
        -0.22066    0.45376   -1.99920
    site 29:
        -2.56988   -0.66398   -0.01833
        -0.58402   -2.36613   -0.28169
         0.23011   -0.15733   -2.69232
    site 30:
        -2.72322    0.59553    0.17079
         0.56158   -2.52019    0.18931
         0.14793    0.25582   -2.80767
    site 31:
         1.77249   -0.00000   -0.60375
         0.00000    1.45492    0.00000
        -0.50204    0.00000    2.54890
    site 32:
         1.21119    0.00000    0.90273
         0.00000    1.48203   -0.00000
         0.90152   -0.00000   -0.17212
    site 33:
         1.18451   -0.00000   -0.89359
        -0.00000    0.73782    0.00000
        -0.82851    0.00000    2.58496
    site 34:
         1.99231    0.00000   -0.29469
         0.00000    1.98279    0.00000
        -0.36323    0.00000    2.69744
    site 35:
         2.31781    0.00000   -0.57366
         0.00000    2.10617    0.00000
        -0.49653    0.00000    2.85427
  Z* charge neutrality: 2.355e-4 e pre-enforcement
```

Its mean ε∞ is 7.3303, and its Born charges differ from the first run's by at most 0.012 e. Our DFT code warns that this run's mesh is coarse for a field.

The mean of ε∞ is 7.46 ± 0.14. Worked out again, it changes by 0.132 with the field's response from the other k-mesh.

The mean static permittivity is 12.24 ± 0.13. Worked out again, it changes by 0.009 with every frequency raised by 0.01%, as the tests moved the first frozen mode, with its noise added in quadrature; by 0.129 with the field's response from the other k-mesh. In quadrature those give 0.129.

The error bars are numerical, and rounded up. They leave out the functional's own error, which is usually the larger, and all effects of temperature.

```
Our DFT code, HSE06 with spin, ε∞ and the Born charges: 36 atoms (C2 at rest), 4×2×2 k-points, 500 eV, 142 s on one NVIDIA GB200 GPU
Our DFT code, HSE06 with spin, ε∞ and the Born charges on the finer mesh: 36 atoms (C2 at rest), 5×3×3 k-points, 500 eV, 5.5 min on one NVIDIA GB200 GPU
```

## Limits

The static value is harmonic, at 0 K and fixed cell shape, and leaves out any conduction by ions or electrons.
